# The orderings of Ti2Sn3S7O28 on framework F3

The nominal charges in Ti2Sn3S7O28 are Ti +4, Sn +2, S +6 and O -2. This lists ways in which its elements can be arranged on one framework, each relaxed, atoms and cell together. These energies come from a learned interatomic potential, not from DFT, and are for static structures at zero pressure.

Framework F3 was taken from state S8. In its cell of 40 atoms, Ti and Sn share sites, which gives 10 arrangements. With the shared sites taken as alike it has space group P1, and 1 symmetry operations map the cell on itself. Symmetry leaves 10 distinct ones, and all were relaxed.

The mean cell, in Å and degrees: a 4.937, b 9.849, c 12.358, α 104.6, β 99.2, γ 98.4
Its other atoms, in fractional coordinates:
S 0.670 0.819 0.377
S 0.139 0.294 0.924
S 0.410 0.679 0.699
S 0.510 0.160 0.653
S 0.802 0.654 0.013
S 0.563 0.402 0.346
S 0.072 0.020 0.107
O 0.410 0.250 0.936
O 0.229 0.678 0.590
O 0.789 0.964 0.391
O 0.418 0.808 0.429
O 0.587 0.817 0.753
O 0.912 0.170 0.876
O 0.631 0.554 0.058
O 0.462 0.258 0.345
O 0.312 0.157 0.551
O 0.389 0.062 0.712
O 0.869 0.439 0.395
O 0.727 0.791 0.034
O 0.577 0.567 0.672
O 0.864 0.750 0.439
O 0.138 0.392 0.851
O 0.218 0.647 0.775
O 0.100 0.373 0.038
O 0.599 0.738 0.255
O 0.514 0.424 0.233
O 0.762 0.120 0.618
O 0.104 0.667 0.064
O 0.441 0.505 0.425
O 0.765 0.585 0.890
O 0.575 0.307 0.734
O 0.971 0.393 0.611
O 0.095 0.579 0.258
O 0.246 0.012 0.021
O 0.830 0.084 0.080
The shared sites:
1 0.885 0.477 0.746
2 0.321 0.558 0.151
3 0.918 0.208 0.486
4 0.516 0.037 0.881
5 0.146 0.625 0.417

Each line gives the elements on the shared sites in that order, the space group before relaxing if it isn't P1, the number of arrangements that symmetry makes the same as this one, the relaxed volume in Å³/atom, and the energy in meV per atom above the lowest state of Ti2Sn3S7O28 that the search found. 

Sn Ti Sn Ti Sn, ×1, 14.11, +49.5
Sn Ti Ti Sn Sn, ×1, 13.46, +45.5
Ti Ti Sn Sn Sn, ×1, 14.48, +6.0
Sn Ti Sn Sn Ti, ×1, 14.44, +21.6
Ti Sn Sn Ti Sn, ×1, 14.11, +42.0
Ti Sn Ti Sn Sn, ×1, 13.61, +53.6
Sn Sn Ti Ti Sn, ×1, 13.67, +107.4
Sn Sn Sn Ti Ti, ×1, 14.15, +47.9
Sn Sn Ti Sn Ti, ×1, 13.31, +42.6
Ti Sn Sn Sn Ti, ×1, 14.40, +2.0

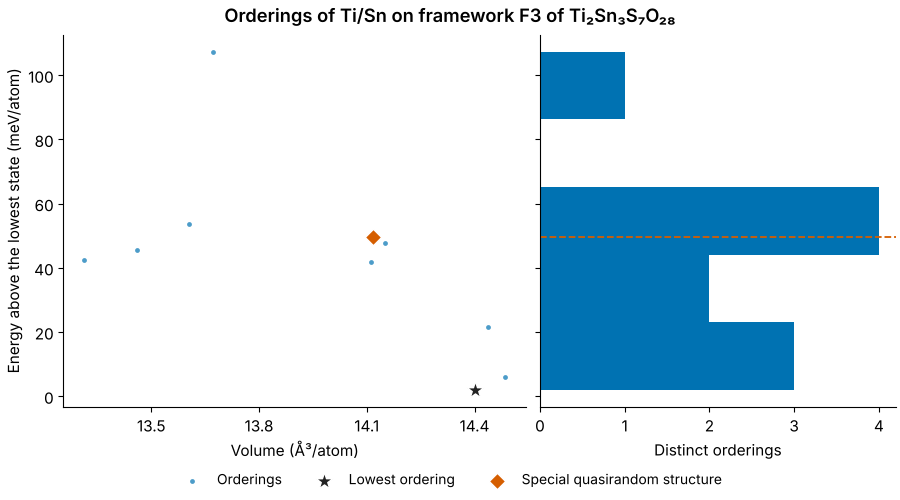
The 10 distinct orderings of Ti/Sn in the 40-atom cell of framework F3 lie from +2.0 to +107.4 meV/atom once relaxed. The special quasirandom structure lies at +49.5. The mean over all arrangements is +41.8.
